# The orderings of BaEuZnBr6 on framework F1

The nominal charges in BaEuZnBr6 are Ba +2, Eu +2, Zn +2 and Br -1. This lists ways in which its elements can be arranged on one framework, each relaxed, atoms and cell together. These energies come from a learned interatomic potential, not from DFT, and are for static structures at zero pressure.

Framework F1 was taken from state S1. In its cell of 54 atoms, Ba and Eu share sites, which gives 924 arrangements. With the shared sites taken as alike it has space group P-1, and 6 symmetry operations map the cell on itself. Symmetry leaves 166 distinct ones, and all were relaxed.

The mean cell, in Å and degrees: a 10.487, b 11.917, c 16.770, α 94.5, β 108.1, γ 115.6
Its other atoms, in fractional coordinates:
Zn 0.326 0.063 0.510
Zn 0.671 0.935 0.490
Zn 0.993 0.064 0.844
Zn 0.341 0.936 0.825
Zn 0.658 0.063 0.177
Zn 0.005 0.935 0.156
Br 0.423 0.503 0.588
Br 0.574 0.494 0.412
Br 0.088 0.498 0.420
Br 0.910 0.499 0.580
Br 0.857 0.143 0.319
Br 0.143 0.857 0.682
Br 0.134 0.165 0.194
Br 0.865 0.833 0.807
Br 0.398 0.140 0.395
Br 0.601 0.860 0.606
Br 0.164 0.153 0.526
Br 0.833 0.846 0.474
Br 0.092 0.502 0.921
Br 0.239 0.495 0.746
Br 0.754 0.496 0.754
Br 0.575 0.500 0.914
Br 0.524 0.143 0.652
Br 0.806 0.856 0.015
Br 0.800 0.166 0.527
Br 0.530 0.832 0.140
Br 0.062 0.139 0.727
Br 0.269 0.858 0.940
Br 0.831 0.153 0.859
Br 0.502 0.845 0.809
Br 0.757 0.502 0.254
Br 0.905 0.494 0.079
Br 0.423 0.497 0.087
Br 0.242 0.500 0.246
Br 0.193 0.143 0.986
Br 0.472 0.854 0.348
Br 0.468 0.166 0.862
Br 0.196 0.832 0.473
Br 0.730 0.141 0.062
Br 0.933 0.857 0.272
Br 0.498 0.155 0.192
Br 0.167 0.844 0.142
The shared sites:
1 0.769 0.680 0.614
2 0.268 0.677 0.614
3 0.896 0.318 0.720
4 0.435 0.678 0.947
5 0.934 0.676 0.947
6 0.396 0.321 0.720
7 0.230 0.319 0.387
8 0.731 0.321 0.386
9 0.563 0.319 0.054
10 0.100 0.678 0.280
11 0.599 0.676 0.280
12 0.064 0.321 0.053

Each line gives the elements on the shared sites in that order, the space group before relaxing if it isn't P1, the number of arrangements that symmetry makes the same as this one, the relaxed volume in Å³/atom, and the energy in meV per atom above the lowest state of BaEuZnBr6 that the search found. These are the 100 lowest of the 166, in no order.

Eu Ba Ba Ba Eu Ba Ba Eu Eu Eu Ba Eu, ×6, 32.24, +0.8
Eu Eu Eu Eu Eu Ba Eu Ba Ba Ba Ba Ba, ×6, 32.22, +0.6
Eu Ba Ba Ba Ba Eu Eu Eu Ba Ba Eu Eu, ×6, 32.25, +1.0
Eu Ba Ba Ba Ba Eu Ba Eu Eu Eu Eu Ba, ×6, 32.24, +0.9
Ba Eu Eu Eu Ba Eu Ba Eu Ba Eu Ba Ba, ×6, 32.24, +0.8
Ba Eu Eu Ba Ba Ba Eu Eu Ba Eu Ba Eu, ×6, 32.24, +0.7
Eu Eu Eu Ba Ba Eu Ba Ba Eu Eu Ba Ba, ×3, 32.23, +0.5
Ba Ba Ba Eu Eu Eu Ba Ba Eu Ba Eu Eu, P-1, ×3, 32.26, +0.3
Ba Eu Ba Ba Ba Eu Ba Ba Eu Eu Eu Eu, ×3, 32.25, +0.9
Eu Ba Eu Eu Eu Eu Ba Ba Eu Ba Ba Ba, P-1, ×3, 32.23, +0.1
Eu Eu Eu Ba Ba Ba Eu Ba Eu Ba Ba Eu, ×6, 32.22, +1.0
Eu Eu Eu Eu Ba Eu Ba Ba Eu Ba Ba Ba, ×6, 32.23, +0.2
Eu Ba Ba Ba Eu Ba Eu Eu Ba Eu Eu Ba, ×6, 32.24, +0.4
Ba Ba Ba Ba Ba Eu Eu Ba Eu Eu Eu Eu, ×6, 32.24, +0.6
Ba Eu Ba Eu Eu Ba Ba Ba Eu Eu Eu Ba, ×6, 32.24, +1.0
Eu Ba Ba Ba Ba Ba Eu Eu Eu Ba Eu Eu, ×6, 32.24, +0.8
Ba Eu Ba Eu Ba Ba Ba Eu Ba Eu Eu Eu, ×6, 32.26, +1.0
Ba Ba Ba Ba Eu Eu Eu Eu Ba Eu Eu Ba, P-1, ×3, 32.26, +1.0
Ba Eu Eu Eu Ba Ba Eu Ba Ba Eu Ba Eu, P-1, ×3, 32.23, +0.8
Ba Ba Ba Eu Eu Ba Eu Eu Eu Ba Eu Ba, ×6, 32.23, +0.9
Ba Eu Ba Ba Eu Ba Eu Eu Ba Eu Ba Eu, ×6, 32.26, +0.8
Ba Ba Ba Eu Ba Ba Eu Eu Ba Eu Eu Eu, ×6, 32.25, +0.4
Ba Eu Ba Ba Ba Eu Eu Eu Ba Eu Eu Ba, ×6, 32.26, +0.5
Eu Eu Eu Ba Ba Eu Ba Eu Eu Ba Ba Ba, ×6, 32.24, +0.6
Eu Ba Eu Ba Eu Ba Ba Eu Ba Eu Eu Ba, ×6, 32.24, +0.9
Eu Eu Eu Eu Ba Ba Ba Eu Ba Eu Ba Ba, ×6, 32.23, +0.7
Eu Ba Eu Eu Ba Ba Eu Eu Ba Ba Ba Eu, ×6, 32.22, +0.8
Ba Eu Eu Eu Ba Eu Eu Ba Eu Ba Ba Ba, ×6, 32.22, +0.8
Ba Ba Eu Ba Eu Ba Ba Ba Eu Eu Eu Eu, ×6, 32.24, +0.8
Ba Ba Ba Ba Eu Ba Eu Eu Eu Eu Ba Eu, ×6, 32.24, +0.5
Eu Eu Ba Eu Ba Ba Eu Ba Ba Eu Ba Eu, ×6, 32.22, +0.9
Eu Ba Ba Ba Eu Ba Eu Ba Ba Eu Eu Eu, ×6, 32.24, +0.7
Eu Eu Eu Ba Eu Ba Ba Eu Eu Ba Ba Ba, ×6, 32.24, +0.9
Ba Ba Ba Eu Ba Ba Ba Eu Eu Eu Eu Eu, ×6, 32.24, +0.3
Eu Eu Eu Ba Ba Ba Ba Eu Ba Eu Ba Eu, ×6, 32.24, +0.9
Ba Ba Ba Eu Eu Eu Ba Eu Eu Eu Ba Ba, ×6, 32.24, +0.9
Eu Eu Eu Ba Ba Ba Eu Eu Eu Ba Ba Ba, ×6, 32.23, +0.8
Eu Ba Eu Eu Ba Ba Eu Ba Ba Ba Eu Eu, ×3, 32.22, +0.8
Ba Eu Ba Eu Eu Ba Ba Ba Eu Ba Eu Eu, ×6, 32.26, +0.8
Eu Ba Ba Ba Ba Ba Eu Eu Eu Eu Eu Ba, P-1, ×3, 32.23, +0.1
Ba Ba Eu Ba Eu Ba Eu Eu Ba Eu Eu Ba, ×6, 32.24, +0.8
Ba Eu Eu Eu Ba Ba Eu Eu Ba Eu Ba Ba, ×6, 32.23, +0.7
Eu Eu Eu Eu Ba Ba Ba Ba Ba Eu Ba Eu, ×6, 32.23, +1.0
Ba Ba Eu Ba Ba Eu Ba Eu Eu Eu Eu Ba, ×6, 32.24, +0.9
Eu Ba Ba Ba Eu Ba Eu Eu Ba Eu Ba Eu, ×6, 32.23, +0.7
Ba Ba Eu Ba Eu Ba Ba Eu Eu Eu Ba Eu, ×6, 32.24, +0.8
Eu Eu Eu Eu Ba Ba Eu Ba Eu Ba Ba Ba, ×6, 32.20, +0.8
Eu Ba Ba Eu Eu Ba Ba Eu Eu Ba Eu Ba, ×6, 32.24, +1.0
Ba Ba Ba Eu Eu Eu Ba Ba Eu Eu Eu Ba, ×6, 32.24, +0.6
Ba Eu Ba Ba Ba Ba Eu Ba Eu Eu Eu Eu, ×6, 32.23, +0.5
Eu Ba Eu Eu Ba Ba Eu Ba Ba Eu Ba Eu, ×6, 32.20, +0.9
Eu Eu Ba Ba Ba Eu Ba Eu Ba Eu Eu Ba, ×6, 32.26, +0.8
Ba Ba Ba Ba Eu Ba Ba Eu Eu Eu Eu Eu, ×3, 32.25, +0.5
Eu Eu Eu Eu Ba Ba Ba Eu Eu Ba Ba Ba, ×6, 32.23, +0.9
Ba Ba Ba Ba Ba Ba Eu Eu Eu Eu Eu Eu, ×6, 32.24, 0.0
Ba Ba Ba Eu Ba Eu Ba Eu Eu Eu Eu Ba, ×6, 32.24, +0.7
Eu Ba Eu Eu Ba Ba Eu Eu Eu Ba Ba Ba, ×6, 32.21, +0.9
Eu Ba Ba Eu Ba Eu Eu Ba Eu Ba Ba Eu, ×6, 32.23, +0.9
Ba Ba Ba Eu Eu Ba Ba Eu Eu Eu Ba Eu, ×6, 32.24, +0.5
Ba Eu Ba Ba Ba Ba Ba Eu Eu Eu Eu Eu, ×6, 32.25, +0.7
Ba Ba Ba Eu Eu Ba Eu Eu Ba Eu Eu Ba, ×6, 32.24, +0.8
Ba Eu Ba Ba Ba Eu Eu Eu Eu Ba Eu Ba, ×6, 32.26, +1.0
Eu Eu Ba Ba Ba Eu Ba Ba Eu Eu Ba Eu, ×6, 32.24, +0.9
Eu Ba Ba Ba Eu Ba Eu Ba Eu Eu Eu Ba, ×6, 32.22, +0.7
Eu Eu Ba Eu Eu Ba Eu Ba Ba Ba Ba Eu, ×6, 32.24, +0.9
Eu Ba Eu Ba Eu Ba Eu Eu Ba Ba Ba Eu, ×6, 32.23, +0.8
Eu Eu Eu Eu Ba Eu Ba Ba Ba Eu Ba Ba, ×6, 32.23, +0.4
Ba Ba Eu Ba Ba Ba Ba Eu Eu Eu Eu Eu, ×6, 32.24, +0.8
Ba Ba Ba Ba Eu Eu Eu Ba Eu Eu Eu Ba, ×6, 32.24, +1.0
Eu Ba Ba Ba Ba Ba Eu Eu Ba Eu Eu Eu, ×6, 32.24, +0.3
Ba Eu Ba Eu Ba Eu Eu Ba Eu Eu Ba Ba, ×3, 32.23, +0.8
Eu Eu Eu Ba Ba Ba Eu Ba Ba Eu Ba Eu, ×6, 32.23, +0.7
Eu Ba Eu Eu Ba Eu Ba Ba Eu Ba Ba Eu, ×6, 32.23, +0.6
Eu Eu Eu Ba Eu Ba Eu Ba Eu Ba Ba Ba, ×6, 32.22, +1.0
Eu Ba Eu Eu Ba Ba Eu Ba Eu Eu Ba Ba, P-1, ×1, 32.19, +0.7
Eu Eu Ba Ba Eu Ba Ba Eu Eu Eu Ba Ba, ×6, 32.24, +1.0
Eu Ba Eu Eu Eu Ba Eu Ba Ba Ba Ba Eu, ×6, 32.22, +0.5
Eu Ba Ba Ba Eu Eu Eu Eu Ba Ba Eu Ba, ×6, 32.25, +0.9
Eu Eu Eu Eu Ba Ba Eu Ba Ba Ba Ba Eu, ×6, 32.23, +0.7
Ba Ba Eu Eu Eu Ba Ba Eu Ba Ba Eu Eu, ×6, 32.26, +0.8
Eu Ba Eu Eu Ba Ba Eu Ba Eu Ba Ba Eu, ×6, 32.22, +0.8
Ba Ba Eu Eu Ba Ba Eu Eu Ba Ba Eu Eu, ×6, 32.25, +0.8
Eu Eu Eu Eu Ba Ba Ba Ba Eu Ba Ba Eu, P-1, ×3, 32.22, +0.8
Eu Eu Eu Eu Ba Ba Eu Ba Ba Eu Ba Ba, ×6, 32.21, +0.6
Eu Ba Ba Ba Eu Eu Ba Eu Eu Eu Ba Ba, ×6, 32.25, +1.0
Eu Ba Eu Eu Ba Eu Ba Ba Eu Eu Ba Ba, ×6, 32.22, +0.7
Ba Eu Eu Ba Ba Ba Ba Eu Ba Eu Eu Eu, ×6, 32.27, +1.0
Ba Ba Ba Eu Eu Ba Eu Ba Ba Eu Eu Eu, ×6, 32.24, +0.6
Eu Eu Ba Ba Eu Ba Eu Eu Ba Ba Eu Ba, ×6, 32.25, +0.9
Eu Ba Eu Eu Ba Eu Ba Eu Eu Ba Ba Ba, ×6, 32.22, +0.7
Ba Ba Ba Eu Eu Ba Eu Eu Ba Ba Eu Eu, ×3, 32.26, +0.8
Eu Ba Ba Ba Eu Ba Eu Ba Eu Ba Eu Eu, ×6, 32.25, +0.8
Ba Eu Ba Eu Ba Ba Ba Eu Eu Eu Eu Ba, ×6, 32.24, +0.8
Eu Eu Eu Eu Ba Ba Eu Eu Ba Ba Ba Ba, ×6, 32.23, +0.4
Ba Eu Eu Eu Ba Eu Eu Ba Ba Eu Ba Ba, ×6, 32.22, +0.8
Eu Ba Ba Ba Eu Eu Ba Ba Eu Eu Eu Ba, ×6, 32.24, +1.0
Eu Eu Ba Eu Ba Eu Ba Ba Eu Eu Ba Ba, ×6, 32.22, +0.8
Eu Ba Eu Eu Eu Ba Eu Eu Ba Ba Ba Ba, ×3, 32.22, +0.6
Ba Ba Eu Eu Ba Eu Eu Ba Eu Ba Ba Eu, ×6, 32.23, +0.9
Ba Ba Ba Eu Ba Eu Ba Eu Eu Ba Eu Eu, ×6, 32.25, +0.9

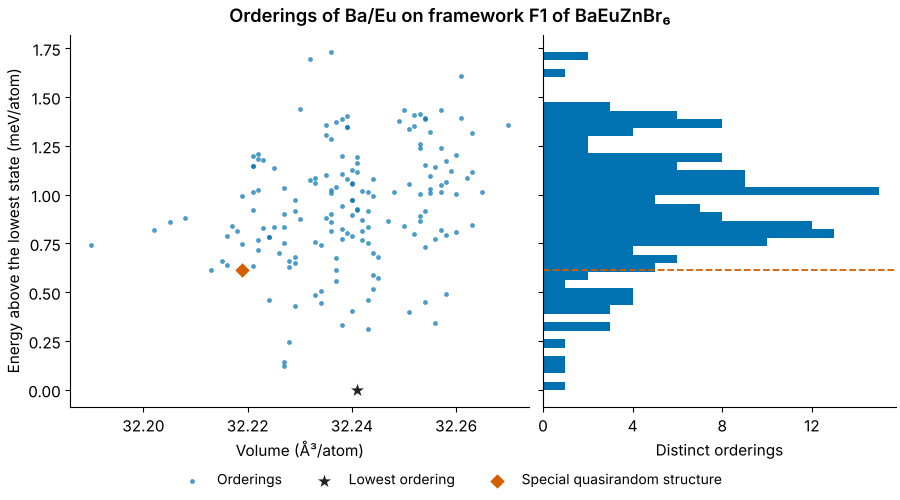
The 166 distinct orderings of Ba/Eu in the 54-atom cell of framework F1 lie from 0.0 to +1.7 meV/atom once relaxed. The special quasirandom structure lies at +0.6. The mean over all arrangements is +0.9.
